# Bound pairs of defects: Ce3Sc5Al8O24, polymorph F1

The nominal charges in Ce3Sc5Al8O24 are Ce +3, Sc +3, Al +3 and O -2.

Defects of opposite charge attract, and two antisites that undo each other can sit side by side. So the cheapest neutral exchanges or pairs of vacancies were put in one cell and relaxed, the first on its chosen site and the second on the nearest site of its kind. A vacancy near its own interstitial wasn't tried. Such a pair may heal, but where it doesn't it can be much cheaper than the two apart. Such a cell is neutral, but its dipole still meets its images. That is taken away as for two point charges, of the size that the two have when apart, in the static permittivity, and half of it joins the error bar, taken at their nominal charges if those are larger.

The supercell of 80 atoms, the settings of VASP's r²SCAN+rVV10+U, the formation energy and the crystal's chemical potentials are those of the native point defects. There the perfect cell's energy was −958.9641 eV (for the second sampling −958.9397 stands in, from the defects' median shift), and the band edges gave E_v = 4.807 eV and a gap of 3.40 eV.

The valence top is a level of single Ce ions, on which holes trap themselves by 0.14 eV. So where a host Ce holds a defect's carrier, a transition level no more than 0.1 eV deeper than that is that of the host's own holes, which the defect hardly binds. Each charge's carriers may have ended on other ions, so such a level that skips a charge is no sign of a negative U.

## The Ce-on-Sc antisite with the Sc-on-Ce antisite

The two sites are 3.37 Å apart in the perfect crystal. VASP printed this energy after each step of the relaxation, in eV, and then these last iterations.

```
   1 F= -.95631327E+03 E0= -.95631327E+03  d E =-.161266E-15  mag=     2.0000
   1 F= -.95953777E+03 E0= -.95953777E+03  d E =-.959538E+03  mag=     2.0000
   2 F= -.96028428E+03 E0= -.96028428E+03  d E =-.960284E+03  mag=     2.0000
   3 F= -.96026577E+03 E0= -.96026577E+03  d E =-.960266E+03  mag=     2.0000
   4 F= -.96005037E+03 E0= -.96005037E+03  d E =-.960050E+03  mag=     2.0000
   5 F= -.96063943E+03 E0= -.96063943E+03  d E =-.960639E+03  mag=     2.0000
   6 F= -.96003020E+03 E0= -.96003020E+03  d E =-.960030E+03  mag=     2.0000
   7 F= -.96070552E+03 E0= -.96070552E+03  d E =-.960706E+03  mag=     2.0000
   8 F= -.96043137E+03 E0= -.96043137E+03  d E =-.960431E+03  mag=     2.0000
   9 F= -.96069389E+03 E0= -.96069389E+03  d E =-.960694E+03  mag=     2.0000
  10 F= -.96064986E+03 E0= -.96064986E+03  d E =-.960650E+03  mag=     2.0000
  11 F= -.96075818E+03 E0= -.96075818E+03  d E =-.960758E+03  mag=     2.0000
  12 F= -.96069705E+03 E0= -.96069705E+03  d E =-.960697E+03  mag=     2.0000
  13 F= -.96077039E+03 E0= -.96077039E+03  d E =-.960770E+03  mag=     2.0000
  14 F= -.96074718E+03 E0= -.96074718E+03  d E =-.960747E+03  mag=     2.0000
  15 F= -.96077673E+03 E0= -.96077673E+03  d E =-.960777E+03  mag=     2.0000
  16 F= -.96075888E+03 E0= -.96075888E+03  d E =-.960759E+03  mag=     2.0000
  17 F= -.96077140E+03 E0= -.96077140E+03  d E =-.960771E+03  mag=     2.0000
  18 F= -.96072300E+03 E0= -.96072300E+03  d E =-.960723E+03  mag=     2.0000
  19 F= -.96077296E+03 E0= -.96077296E+03  d E =-.960773E+03  mag=     2.0000
  20 F= -.96076238E+03 E0= -.96076238E+03  d E =-.960762E+03  mag=     2.0000
  21 F= -.96076921E+03 E0= -.96076921E+03  d E =-.960769E+03  mag=     2.0000
  22 F= -.96075148E+03 E0= -.96075148E+03  d E =-.960751E+03  mag=     2.0000
   1 F= -.96075296E+03 E0= -.96075296E+03  d E =-.982513E-64  mag=     2.0000
   1 F= -.96077867E+03 E0= -.96077867E+03  d E =-.776226E-11  mag=     2.0000

       N       E                     dE             d eps       ncg     rms          rms(c)
DAV:   1    -0.960778623858E+03   -0.96078E+03   -0.48873E-04   592   0.115E-01    0.255E-02
DAV:   2    -0.960778650148E+03   -0.26290E-04   -0.26038E-04   592   0.847E-02    0.115E-02
DAV:   3    -0.960778665779E+03   -0.15631E-04   -0.15563E-04   592   0.578E-02
   1 F= -.96077867E+03 E0= -.96077867E+03  d E =-.776226E-11  mag=     2.0000

  free  energy   TOTEN  =      -960.77866578 eV
  energy  without entropy=     -960.77866578  energy(sigma->0) =     -960.77866578
```

With the other k-point the same atoms gave this.

```
   1 F= -.96076139E+03 E0= -.96076139E+03  d E =-.331960E-13  mag=     2.0000
```

Among the native defects, the two relaxed states gave these values.

| State | E_defect − E_perfect (eV) | Far atoms' constant (V) | E_corr (eV) | E_f against the pure elements, at E_F = 0 (eV) |
|---|---|---|---|---|
| Ce-on-Sc antisite at 0 | −19.171 | 0.000 | 0.000 | −1.33 |
| Sc-on-Ce antisite at 0 | 17.550 | 0.000 | 0.000 | −0.29 |

The pair's cell lies −960.7787 − (−958.9641) = −1.815 eV from the perfect one, and its largest force ended at 0.184 eV/Å. The relaxation and the second sampling of k took 114 min of wall time on 16 CPU cores. Far apart the two are cheapest at charges 0 and 0, where they cost (−19.171) + (0.000) + (17.550) + (0.000) = −1.621 eV, counting each one's difference and its correction. Their binding energy is −1.621 − (−1.815) = 0.19 ± 0.02 eV, where a positive value means that they attract. The error bar covers the k-points, the corrections and the three relaxations, and leaves out strain between images and the functional. An exchange adds and removes nothing, so the pair costs −1.81 eV under any conditions.

## The Al-on-Sc antisite with the Sc-on-Al antisite

The two sites are 3.34 Å apart in the perfect crystal. VASP printed this energy after each step of the relaxation, in eV, and then these last iterations.

```
   1 F= -.95399724E+03 E0= -.95399724E+03  d E =-.172680E-11  mag=     2.0000
   1 F= -.95739193E+03 E0= -.95739193E+03  d E =-.957392E+03  mag=     2.0000
   2 F= -.95698693E+03 E0= -.95698693E+03  d E =-.956987E+03  mag=     2.0000
   3 F= -.95759040E+03 E0= -.95759040E+03  d E =-.957590E+03  mag=     2.0000
   4 F= -.95720488E+03 E0= -.95720488E+03  d E =-.957205E+03  mag=     2.0000
   5 F= -.95766861E+03 E0= -.95766861E+03  d E =-.957669E+03  mag=     2.0000
   6 F= -.95747414E+03 E0= -.95747414E+03  d E =-.957474E+03  mag=     2.0000
   7 F= -.95769188E+03 E0= -.95769188E+03  d E =-.957692E+03  mag=     2.0000
   8 F= -.95759997E+03 E0= -.95759997E+03  d E =-.957600E+03  mag=     2.0000
   9 F= -.95770704E+03 E0= -.95770704E+03  d E =-.957707E+03  mag=     2.0000
  10 F= -.95768514E+03 E0= -.95768514E+03  d E =-.957685E+03  mag=     2.0000
  11 F= -.95772302E+03 E0= -.95772302E+03  d E =-.957723E+03  mag=     2.0000
  12 F= -.95770877E+03 E0= -.95770877E+03  d E =-.957709E+03  mag=     2.0000
  13 F= -.95771589E+03 E0= -.95771589E+03  d E =-.957716E+03  mag=     2.0000
  14 F= -.95770082E+03 E0= -.95770082E+03  d E =-.957701E+03  mag=     2.0000
  15 F= -.95772015E+03 E0= -.95772015E+03  d E =-.957720E+03  mag=     2.0000
  16 F= -.95770124E+03 E0= -.95770124E+03  d E =-.957701E+03  mag=     2.0000
  17 F= -.95772771E+03 E0= -.95772771E+03  d E =-.957728E+03  mag=     2.0000
  18 F= -.95769802E+03 E0= -.95769802E+03  d E =-.957698E+03  mag=     2.0000
   1 F= -.95773068E+03 E0= -.95773068E+03  d E =-.446959E-16  mag=     2.0000
   1 F= -.95760746E+03 E0= -.95760746E+03  d E =-.438321E-17  mag=     2.0000
   1 F= -.95774121E+03 E0= -.95774121E+03  d E =-.632932E-18  mag=     2.0000
   1 F= -.95774101E+03 E0= -.95774101E+03  d E =-.294581E-18  mag=     2.0000
   1 F= -.95774514E+03 E0= -.95774514E+03  d E =-.846431E-20  mag=     2.0000
   1 F= -.95773090E+03 E0= -.95773090E+03  d E =-.416157E-17  mag=     2.0000
   1 F= -.95774836E+03 E0= -.95774836E+03  d E =-.177831E-14  mag=     2.0000
   1 F= -.95773077E+03 E0= -.95773077E+03  d E =-.105647E-64  mag=     2.0000
   1 F= -.95774856E+03 E0= -.95774856E+03  d E =-.259200E-13  mag=     2.0000
   1 F= -.95774016E+03 E0= -.95774016E+03  d E =-.675289E-12  mag=     2.0000
   1 F= -.95774918E+03 E0= -.95774918E+03  d E =-.474082E-77  mag=     2.0000
   1 F= -.95773665E+03 E0= -.95773665E+03  d E =-.319303E-77  mag=     2.0000

       N       E                     dE             d eps       ncg     rms          rms(c)
DAV:   1    -0.957736620258E+03   -0.95774E+03   -0.31584E-04   616   0.960E-02    0.210E-02
DAV:   2    -0.957736637490E+03   -0.17232E-04   -0.16950E-04   592   0.661E-02    0.929E-03
DAV:   3    -0.957736648306E+03   -0.10816E-04   -0.10677E-04   592   0.489E-02
   1 F= -.95773665E+03 E0= -.95773665E+03  d E =-.319303E-77  mag=     2.0000

  free  energy   TOTEN  =      -957.73664831 eV
  energy  without entropy=     -957.73664831  energy(sigma->0) =     -957.73664831
```

With the other k-point the same atoms gave this.

```
   1 F= -.95772223E+03 E0= -.95772223E+03  d E =-.108375E-13  mag=     2.0000
```

Among the native defects, the two relaxed states gave these values.

| State | E_defect − E_perfect (eV) | Far atoms' constant (V) | E_corr (eV) | E_f against the pure elements, at E_F = 0 (eV) |
|---|---|---|---|---|
| Al-on-Sc antisite at 0 | 5.942 | 0.000 | 0.000 | 1.53 |
| Sc-on-Al antisite at 0 | −4.948 | 0.000 | 0.000 | −0.53 |

The pair's cell lies −957.7367 − (−958.9641) = 1.227 eV from the perfect one, and its largest force ended at 0.178 eV/Å. The relaxation and the second sampling of k took 208 min of wall time on 16 CPU cores. Far apart the two are cheapest at charges 0 and 0, where they cost (5.942) + (0.000) + (−4.948) + (0.000) = 0.994 eV, counting each one's difference and its correction. Their binding energy is 0.994 − (1.227) = −0.23 ± 0.04 eV, where a positive value means that they attract. The error bar covers the k-points, the corrections and the three relaxations, and leaves out strain between images and the functional. An exchange adds and removes nothing, so the pair costs 1.23 eV under any conditions.

## The Al-on-Ce antisite with the Ce-on-Al antisite

The two sites are 3.43 Å apart in the perfect crystal. VASP printed this energy after each step of the relaxation, in eV, and then these last iterations.

```
   1 F= -.94057724E+03 E0= -.94057724E+03  d E =-.234850E-33  mag=     2.0000
   1 F= -.95030092E+03 E0= -.95030092E+03  d E =-.950301E+03  mag=     2.0000
   2 F= -.95425888E+03 E0= -.95425888E+03  d E =-.954259E+03  mag=     2.0000
   3 F= -.95584976E+03 E0= -.95584976E+03  d E =-.955850E+03  mag=     2.0000
   4 F= -.95505563E+03 E0= -.95505563E+03  d E =-.955056E+03  mag=     2.0000
   5 F= -.95637376E+03 E0= -.95637376E+03  d E =-.956374E+03  mag=     2.0000
   6 F= -.95605994E+03 E0= -.95605994E+03  d E =-.956060E+03  mag=     2.0000
   7 F= -.95663946E+03 E0= -.95663946E+03  d E =-.956639E+03  mag=     2.0000
   8 F= -.95665621E+03 E0= -.95665621E+03  d E =-.956656E+03  mag=     2.0000
   9 F= -.95669617E+03 E0= -.95669617E+03  d E =-.956696E+03  mag=     2.0000
  10 F= -.95662507E+03 E0= -.95662507E+03  d E =-.956625E+03  mag=     2.0000
  11 F= -.95682824E+03 E0= -.95682824E+03  d E =-.956828E+03  mag=     2.0000
  12 F= -.95667684E+03 E0= -.95667684E+03  d E =-.956677E+03  mag=     2.0000
  13 F= -.95687300E+03 E0= -.95687300E+03  d E =-.956873E+03  mag=     2.0000
  14 F= -.95675194E+03 E0= -.95675194E+03  d E =-.956752E+03  mag=     2.0000
  15 F= -.95686751E+03 E0= -.95686751E+03  d E =-.956868E+03  mag=     2.0000
  16 F= -.95686471E+03 E0= -.95686471E+03  d E =-.956865E+03  mag=     2.0000
  17 F= -.95687671E+03 E0= -.95687671E+03  d E =-.956877E+03  mag=     2.0000
  18 F= -.95684440E+03 E0= -.95684440E+03  d E =-.956844E+03  mag=     2.0000
  19 F= -.95689367E+03 E0= -.95689367E+03  d E =-.956894E+03  mag=     2.0000
  20 F= -.95689244E+03 E0= -.95689244E+03  d E =-.956892E+03  mag=     2.0000
  21 F= -.95689349E+03 E0= -.95689349E+03  d E =-.956893E+03  mag=     2.0000
  22 F= -.95689600E+03 E0= -.95689600E+03  d E =-.956896E+03  mag=     2.0000
  23 F= -.95688908E+03 E0= -.95688908E+03  d E =-.956889E+03  mag=     2.0000
  24 F= -.95688209E+03 E0= -.95688209E+03  d E =-.956882E+03  mag=     2.0000
  25 F= -.95688342E+03 E0= -.95688342E+03  d E =-.956883E+03  mag=     2.0000
  26 F= -.95688783E+03 E0= -.95688783E+03  d E =-.956888E+03  mag=     2.0000
   1 F= -.95688976E+03 E0= -.95688976E+03  d E =-.211660E-33  mag=     2.0000

       N       E                     dE             d eps       ncg     rms          rms(c)
DAV:   1    -0.956889734507E+03   -0.95689E+03   -0.15953E-03   632   0.162E-01    0.662E-02
DAV:   2    -0.956889753644E+03   -0.19137E-04   -0.18608E-04   616   0.572E-02    0.469E-02
DAV:   3    -0.956889762938E+03   -0.92946E-05   -0.86944E-05   592   0.522E-02
   1 F= -.95688976E+03 E0= -.95688976E+03  d E =-.211660E-33  mag=     2.0000

  free  energy   TOTEN  =      -956.88976294 eV
  energy  without entropy=     -956.88976294  energy(sigma->0) =     -956.88976294
```

With the other k-point the same atoms gave this.

```
   1 F= -.95693499E+03 E0= -.95693499E+03  d E =-.119408E-15  mag=     2.0000
```

Among the native defects, the two relaxed states gave these values.

| State | E_defect − E_perfect (eV) | Far atoms' constant (V) | E_corr (eV) | E_f against the pure elements, at E_F = 0 (eV) |
|---|---|---|---|---|
| Al-on-Ce antisite at 0 | 23.880 | 0.000 | 0.000 | 1.62 |
| Ce-on-Al antisite at 0 | −22.698 | 0.000 | 0.000 | −0.44 |

The pair's cell lies −956.8898 − (−958.9641) = 2.074 eV from the perfect one, and its largest force ended at 0.295 eV/Å. The relaxation and the second sampling of k took 128 min of wall time on 16 CPU cores. Far apart the two are cheapest at charges 0 and 0, where they cost (23.880) + (0.000) + (−22.698) + (0.000) = 1.182 eV, counting each one's difference and its correction. Their binding energy is 1.182 − (2.074) = −0.89 ± 0.09 eV, where a positive value means that they attract. The error bar covers the k-points, the corrections and the three relaxations, and leaves out strain between images and the functional. An exchange adds and removes nothing, so the pair costs 2.07 eV under any conditions.

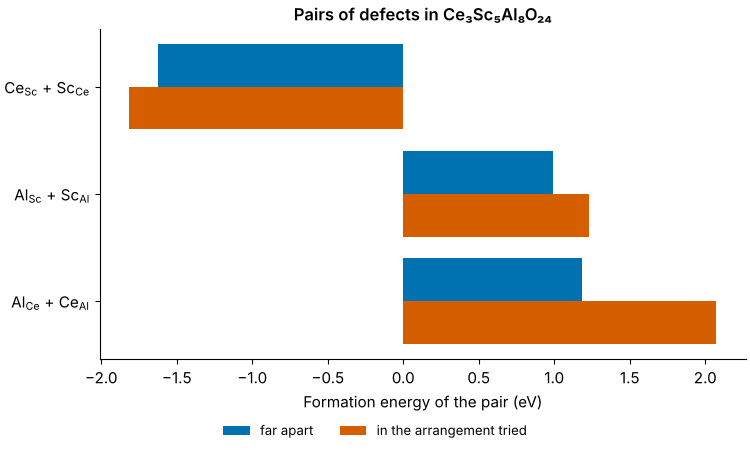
Each neutral pair's formation energy with its two defects far apart, and with the second on the nearest site of its kind to the first one's chosen site, which needn't be the closest pair in the crystal. The difference is their binding energy. A subscript is the site.

One arrangement of each pair was tried: the first defect on its chosen site, and the second on the nearest to that, which needn't be its own best. Another may bind more strongly.
